# The melt: density, structure, diffusion, conductivity and viscosity: Na8Li7Ga7Cu8Br30, polymorph S4

The nominal charges in Na8Li7Ga7Cu8Br30 are Na +1, Li +1, Ga +1, Cu +1 and Br -1.

Classical molecular dynamics of the melt in a learned interatomic potential, with diffusion from mean squared displacements and viscosity from the Green–Kubo relation. A melt has no memory of a polymorph, so this holds for the composition. The box holds 480 atoms for 82 ps, so the melt cannot part into two liquids or lose a gas as a real one might, and diffusion in so small a box is somewhat too slow. The nuclei are classical, and the potential has no explicit electrons.

A box of 480 atoms was melted at 1000 K and drawn out into a cube. Copies were run at 1.05, 1.2 and 1.35 times 620 K, from which a slab of polymorph S4 showed signs of melting beside its melt in the runs on the crystal. The melting point may lie well below that. Each settled for 12 ps and was measured for 20 ps at zero pressure, and then ran for 50 ps at its mean volume with a weak thermostat. The time step was 2 fs.

A run is left out if it swelled to over 2.5 times the volume of the crystal at rest, as when something boils off, or if its volume drifted steadily by over 6% from the first three tenths of the measured stretch to the last three. So is any run hotter than one that swelled.

| T (K) | Volume over the crystal's | Drift (%) | Kept |
| --- | --- | --- | --- |
| 650 | 1.23 ± 0.01 | -2.1 | yes |
| 740 | 1.26 ± 0.01 | -2.6 | yes |
| 840 | 1.32 ± 0.01 | -1.6 | yes |

## Density and heat capacity

The enthalpy is measured from the crystal at rest, whose volume is 24.40 Å³ per atom. Errors are from five blocks, and are doubled, since a melt's blocks are correlated. The density is 1.66054 × 60.434/V, where 60.434 is the mean atomic mass.

| T set (K) | T found (K) | Enthalpy (meV/atom) | V (Å³/atom) | Density (g/cm³) |
| --- | --- | --- | --- | --- |
| 650 | 656 | 234.0 ± 4.9 | 30.13 ± 0.29 | 3.331 ± 0.032 |
| 740 | 741 | 263.7 ± 3.2 | 30.86 ± 0.34 | 3.252 ± 0.036 |
| 840 | 836 | 301.3 ± 3.4 | 32.21 ± 0.25 | 3.115 ± 0.024 |

A melt that is still settling, or boiling, shows a drift. These are successive tenths of each measured stretch, as the enthalpy and V.

| Tenth | 650 K | 740 K | 840 K |
| --- | --- | --- | --- |
| 1 | 244.2, 30.56 | 263.3, 30.82 | 297.1, 32.22 |
| 2 | 239.1, 30.56 | 266.4, 31.41 | 294.6, 32.40 |
| 3 | 239.8, 30.49 | 267.6, 31.22 | 301.0, 32.53 |
| 4 | 235.2, 30.22 | 267.6, 31.31 | 303.7, 32.66 |
| 5 | 233.9, 30.13 | 269.8, 31.18 | 300.0, 32.43 |
| 6 | 231.1, 29.67 | 262.2, 30.83 | 301.3, 32.10 |
| 7 | 228.1, 29.99 | 261.2, 30.83 | 306.5, 32.21 |
| 8 | 230.1, 30.06 | 257.0, 30.22 | 306.4, 31.88 |
| 9 | 223.1, 29.64 | 261.0, 30.15 | 300.5, 31.90 |
| 10 | 235.5, 29.94 | 260.6, 30.65 | 301.9, 31.79 |

A straight line's slope is Σ (T − T̄) y / Σ (T − T̄)², with the temperatures found, and its error is from the points' errors or their scatter, whichever is larger. With y = ln V the expansion is 6.06/16217 = 374 ± 68 × 10⁻⁶/K, and with y the enthalpy the heat capacity is 6070/16217 = 0.3743 meV/K per atom, or 4.34 ± 0.38 k.

## Structure

g(r) is the density of one element's atoms at a distance r from another's, over their mean density. It was gathered in steps of 0.05 Å, and is printed in steps of 0.1 Å from the first that isn't empty.

At 650 K:

| r (Å) | Li–Li | Li–Na | Li–Cu | Li–Ga | Li–Br | Na–Na | Na–Cu | Na–Ga | Na–Br | Cu–Cu | Cu–Ga | Cu–Br | Ga–Ga | Ga–Br | Br–Br |
| --- | --- | --- | --- | --- | --- | --- | --- | --- | --- | --- | --- | --- | --- | --- | --- |
| 2.05 | 0 | 0 | 0 | 0 | 0.02 | 0 | 0 | 0 | 0 | 0 | 0.01 | 0.03 | 0 | 0 | 0 |
| 2.15 | 0 | 0 | 0 | 0 | 0.28 | 0 | 0 | 0 | 0 | 0.04 | 0.19 | 0.74 | 0 | 0 | 0 |
| 2.25 | 0 | 0 | 0 | 0 | 1.49 | 0 | 0 | 0 | 0 | 0.42 | 1.25 | 3.73 | 0.05 | 0.13 | 0 |
| 2.35 | 0 | 0 | 0.01 | 0 | 3.82 | 0 | 0 | 0 | 0.01 | 1.10 | 2.50 | 6.11 | 0.36 | 0.57 | 0 |
| 2.45 | 0.03 | 0 | 0.07 | 0 | 5.09 | 0 | 0 | 0 | 0.16 | 1.96 | 2.32 | 5.26 | 0.81 | 1.28 | 0 |
| 2.55 | 0.06 | 0 | 0.15 | 0 | 4.94 | 0 | 0.01 | 0 | 0.79 | 2.05 | 1.73 | 3.28 | 0.69 | 1.72 | 0 |
| 2.65 | 0.13 | 0.01 | 0.29 | 0.01 | 3.87 | 0 | 0.04 | 0 | 2.12 | 1.79 | 1.42 | 1.95 | 0.32 | 1.85 | 0 |
| 2.75 | 0.26 | 0.02 | 0.49 | 0.03 | 2.76 | 0 | 0.13 | 0 | 3.38 | 1.42 | 1.04 | 1.18 | 0.22 | 2.18 | 0 |
| 2.85 | 0.33 | 0.06 | 0.74 | 0.06 | 1.84 | 0 | 0.16 | 0.01 | 4.03 | 1.32 | 0.96 | 0.78 | 0.33 | 2.07 | 0 |
| 2.95 | 0.62 | 0.12 | 0.84 | 0.11 | 1.33 | 0.02 | 0.31 | 0.03 | 3.75 | 1.18 | 0.95 | 0.59 | 0.45 | 1.95 | 0 |
| 3.05 | 0.70 | 0.25 | 1.03 | 0.18 | 0.93 | 0.02 | 0.56 | 0.06 | 3.05 | 1.23 | 0.98 | 0.48 | 0.68 | 1.84 | 0 |
| 3.15 | 0.89 | 0.38 | 1.12 | 0.26 | 0.68 | 0.07 | 0.67 | 0.10 | 2.42 | 1.01 | 1.00 | 0.46 | 0.67 | 1.70 | 0.02 |
| 3.25 | 1.35 | 0.58 | 1.21 | 0.42 | 0.56 | 0.16 | 0.80 | 0.17 | 1.91 | 1.01 | 1.05 | 0.41 | 1.07 | 1.51 | 0.10 |
| 3.35 | 1.43 | 0.86 | 1.39 | 0.48 | 0.49 | 0.18 | 0.97 | 0.24 | 1.49 | 0.88 | 1.03 | 0.42 | 0.91 | 1.42 | 0.28 |
| 3.45 | 1.57 | 1.06 | 1.40 | 0.65 | 0.42 | 0.38 | 1.17 | 0.41 | 1.11 | 1.02 | 1.19 | 0.44 | 0.99 | 1.36 | 0.59 |
| 3.55 | 1.56 | 1.35 | 1.49 | 0.76 | 0.41 | 0.50 | 1.28 | 0.49 | 0.94 | 1.03 | 1.23 | 0.46 | 1.12 | 1.23 | 1.03 |
| 3.65 | 1.35 | 1.56 | 1.45 | 0.87 | 0.42 | 0.71 | 1.30 | 0.74 | 0.78 | 1.10 | 1.20 | 0.52 | 1.09 | 1.13 | 1.48 |
| 3.75 | 1.77 | 1.66 | 1.42 | 1.06 | 0.39 | 0.88 | 1.39 | 0.91 | 0.67 | 0.98 | 1.19 | 0.57 | 1.09 | 1.09 | 1.93 |
| 3.85 | 1.64 | 1.81 | 1.46 | 1.16 | 0.41 | 1.06 | 1.46 | 0.99 | 0.59 | 0.93 | 1.34 | 0.62 | 1.22 | 1.02 | 2.18 |
| 3.95 | 1.57 | 1.84 | 1.27 | 1.17 | 0.46 | 1.24 | 1.34 | 1.17 | 0.57 | 0.98 | 1.32 | 0.69 | 1.20 | 0.98 | 2.31 |
| 4.05 | 1.60 | 1.77 | 1.37 | 1.22 | 0.50 | 1.49 | 1.47 | 1.36 | 0.53 | 0.98 | 1.33 | 0.75 | 1.15 | 0.91 | 2.34 |
| 4.15 | 1.44 | 1.76 | 1.30 | 1.25 | 0.49 | 1.48 | 1.34 | 1.29 | 0.53 | 0.90 | 1.28 | 0.76 | 1.19 | 0.92 | 2.25 |
| 4.25 | 1.46 | 1.70 | 1.26 | 1.22 | 0.57 | 1.52 | 1.31 | 1.41 | 0.53 | 0.87 | 1.25 | 0.84 | 1.26 | 0.83 | 2.06 |
| 4.35 | 1.47 | 1.66 | 1.14 | 1.13 | 0.60 | 1.57 | 1.31 | 1.51 | 0.51 | 0.85 | 1.19 | 0.86 | 1.40 | 0.83 | 1.89 |
| 4.45 | 1.44 | 1.63 | 1.16 | 1.13 | 0.63 | 1.61 | 1.23 | 1.51 | 0.54 | 0.73 | 1.13 | 0.93 | 1.35 | 0.74 | 1.69 |
| 4.55 | 1.31 | 1.53 | 1.09 | 1.21 | 0.70 | 1.63 | 1.26 | 1.46 | 0.55 | 0.75 | 1.20 | 0.97 | 1.21 | 0.72 | 1.46 |
| 4.65 | 1.29 | 1.51 | 0.99 | 1.15 | 0.76 | 1.51 | 1.19 | 1.36 | 0.57 | 0.81 | 1.13 | 0.99 | 1.32 | 0.68 | 1.24 |
| 4.75 | 1.13 | 1.50 | 0.92 | 1.17 | 0.81 | 1.44 | 1.12 | 1.35 | 0.60 | 0.74 | 1.13 | 0.98 | 1.20 | 0.66 | 1.03 |
| 4.85 | 1.15 | 1.49 | 0.93 | 1.08 | 0.88 | 1.34 | 1.15 | 1.32 | 0.64 | 0.70 | 1.11 | 0.97 | 1.14 | 0.67 | 0.92 |
| 4.95 | 1.09 | 1.36 | 0.88 | 1.07 | 0.93 | 1.27 | 1.08 | 1.36 | 0.70 | 0.74 | 1.11 | 0.99 | 1.11 | 0.66 | 0.83 |
| 5.05 | 0.91 | 1.35 | 0.79 | 1.02 | 0.95 | 1.32 | 1.05 | 1.21 | 0.71 | 0.69 | 1.05 | 1.02 | 1.02 | 0.70 | 0.75 |
| 5.15 | 0.81 | 1.24 | 0.82 | 1.03 | 1.00 | 1.29 | 0.96 | 1.17 | 0.78 | 0.74 | 0.99 | 1.04 | 1.18 | 0.73 | 0.70 |
| 5.25 | 0.84 | 1.24 | 0.75 | 0.95 | 1.05 | 1.16 | 0.99 | 1.15 | 0.81 | 0.76 | 0.99 | 1.06 | 1.06 | 0.76 | 0.67 |
| 5.35 | 0.73 | 1.15 | 0.75 | 0.99 | 1.12 | 1.15 | 0.94 | 1.09 | 0.86 | 0.73 | 0.92 | 1.09 | 1.15 | 0.81 | 0.66 |
| 5.45 | 0.73 | 1.04 | 0.76 | 0.94 | 1.15 | 1.27 | 0.90 | 1.15 | 0.93 | 0.80 | 0.91 | 1.10 | 1.16 | 0.90 | 0.65 |
| 5.55 | 0.70 | 0.97 | 0.75 | 0.92 | 1.21 | 1.09 | 0.87 | 1.05 | 0.99 | 0.84 | 0.94 | 1.18 | 1.08 | 0.94 | 0.65 |
| 5.65 | 0.61 | 0.93 | 0.77 | 0.89 | 1.20 | 1.00 | 0.83 | 1.08 | 1.08 | 0.85 | 0.91 | 1.18 | 1.07 | 0.98 | 0.67 |
| 5.75 | 0.73 | 0.87 | 0.81 | 0.88 | 1.26 | 0.99 | 0.82 | 0.98 | 1.09 | 0.81 | 0.90 | 1.21 | 1.05 | 1.05 | 0.69 |
| 5.85 | 0.68 | 0.79 | 0.82 | 0.87 | 1.28 | 0.94 | 0.78 | 0.98 | 1.13 | 0.90 | 0.91 | 1.24 | 1.02 | 1.07 | 0.73 |
| 5.95 | 0.67 | 0.73 | 0.91 | 0.81 | 1.28 | 0.87 | 0.83 | 0.99 | 1.20 | 0.90 | 0.89 | 1.22 | 1.02 | 1.14 | 0.74 |

At 740 K:

| r (Å) | Li–Li | Li–Na | Li–Cu | Li–Ga | Li–Br | Na–Na | Na–Cu | Na–Ga | Na–Br | Cu–Cu | Cu–Ga | Cu–Br | Ga–Ga | Ga–Br | Br–Br |
| --- | --- | --- | --- | --- | --- | --- | --- | --- | --- | --- | --- | --- | --- | --- | --- |
| 2.05 | 0 | 0 | 0 | 0 | 0.02 | 0 | 0 | 0 | 0 | 0 | 0.01 | 0.06 | 0 | 0 | 0 |
| 2.15 | 0 | 0 | 0 | 0 | 0.41 | 0 | 0 | 0 | 0 | 0.03 | 0.11 | 1.08 | 0 | 0 | 0 |
| 2.25 | 0 | 0 | 0.01 | 0 | 1.75 | 0 | 0 | 0 | 0 | 0.17 | 0.63 | 4.23 | 0 | 0.04 | 0 |
| 2.35 | 0 | 0 | 0.04 | 0 | 3.71 | 0 | 0 | 0 | 0.02 | 0.56 | 1.18 | 6.27 | 0 | 0.28 | 0 |
| 2.45 | 0.05 | 0 | 0.09 | 0 | 5.15 | 0 | 0 | 0 | 0.23 | 1.21 | 1.11 | 5.32 | 0.01 | 0.79 | 0 |
| 2.55 | 0.05 | 0 | 0.22 | 0 | 4.81 | 0 | 0.01 | 0 | 0.93 | 1.53 | 1.07 | 3.21 | 0.02 | 1.36 | 0 |
| 2.65 | 0.15 | 0.01 | 0.30 | 0.02 | 3.72 | 0 | 0.05 | 0.01 | 2.25 | 1.59 | 0.95 | 2.05 | 0.13 | 1.86 | 0 |
| 2.75 | 0.30 | 0.04 | 0.50 | 0.02 | 2.68 | 0.01 | 0.14 | 0.01 | 3.53 | 1.55 | 0.87 | 1.19 | 0.22 | 2.25 | 0 |
| 2.85 | 0.41 | 0.09 | 0.75 | 0.10 | 1.91 | 0.02 | 0.24 | 0.03 | 3.88 | 1.37 | 0.90 | 0.86 | 0.38 | 2.24 | 0 |
| 2.95 | 0.67 | 0.16 | 0.80 | 0.12 | 1.35 | 0.01 | 0.37 | 0.05 | 3.52 | 1.32 | 0.95 | 0.66 | 0.53 | 2.17 | 0 |
| 3.05 | 0.83 | 0.29 | 0.94 | 0.24 | 1.00 | 0.06 | 0.53 | 0.11 | 2.96 | 1.26 | 1.11 | 0.50 | 0.75 | 2.09 | 0.01 |
| 3.15 | 1.16 | 0.47 | 0.99 | 0.34 | 0.73 | 0.09 | 0.78 | 0.14 | 2.40 | 1.24 | 1.06 | 0.50 | 0.85 | 1.82 | 0.04 |
| 3.25 | 1.46 | 0.60 | 1.18 | 0.39 | 0.58 | 0.16 | 0.89 | 0.26 | 1.84 | 1.08 | 1.16 | 0.40 | 0.83 | 1.70 | 0.12 |
| 3.35 | 1.57 | 0.99 | 1.14 | 0.57 | 0.49 | 0.25 | 1.00 | 0.38 | 1.44 | 1.28 | 1.23 | 0.43 | 0.93 | 1.55 | 0.31 |
| 3.45 | 1.69 | 1.21 | 1.24 | 0.71 | 0.50 | 0.40 | 1.19 | 0.45 | 1.13 | 1.06 | 1.21 | 0.45 | 0.82 | 1.36 | 0.61 |
| 3.55 | 1.81 | 1.30 | 1.30 | 0.82 | 0.45 | 0.53 | 1.25 | 0.59 | 0.93 | 1.04 | 1.31 | 0.46 | 0.95 | 1.31 | 1.02 |
| 3.65 | 1.87 | 1.52 | 1.22 | 1.06 | 0.39 | 0.77 | 1.38 | 0.80 | 0.78 | 1.09 | 1.30 | 0.50 | 1.03 | 1.17 | 1.45 |
| 3.75 | 1.66 | 1.73 | 1.32 | 1.12 | 0.41 | 0.99 | 1.43 | 0.86 | 0.70 | 1.06 | 1.22 | 0.54 | 0.99 | 1.12 | 1.84 |
| 3.85 | 1.80 | 1.78 | 1.21 | 1.09 | 0.41 | 1.22 | 1.47 | 1.05 | 0.62 | 1.17 | 1.40 | 0.57 | 1.07 | 0.99 | 2.09 |
| 3.95 | 1.71 | 1.81 | 1.24 | 1.22 | 0.46 | 1.16 | 1.44 | 1.12 | 0.60 | 0.97 | 1.30 | 0.62 | 1.10 | 0.93 | 2.26 |
| 4.05 | 1.78 | 1.73 | 1.14 | 1.24 | 0.50 | 1.41 | 1.44 | 1.31 | 0.55 | 1.03 | 1.17 | 0.65 | 1.14 | 0.87 | 2.24 |
| 4.15 | 1.80 | 1.67 | 1.15 | 1.32 | 0.51 | 1.50 | 1.31 | 1.47 | 0.52 | 0.91 | 1.33 | 0.73 | 1.14 | 0.82 | 2.16 |
| 4.25 | 1.72 | 1.67 | 1.09 | 1.20 | 0.57 | 1.52 | 1.31 | 1.34 | 0.52 | 0.91 | 1.36 | 0.78 | 1.26 | 0.77 | 2.07 |
| 4.35 | 1.50 | 1.58 | 1.08 | 1.12 | 0.61 | 1.42 | 1.37 | 1.33 | 0.54 | 0.88 | 1.25 | 0.80 | 1.21 | 0.72 | 1.89 |
| 4.45 | 1.54 | 1.56 | 1.00 | 1.13 | 0.64 | 1.53 | 1.30 | 1.41 | 0.53 | 0.88 | 1.24 | 0.87 | 1.19 | 0.71 | 1.70 |
| 4.55 | 1.52 | 1.47 | 0.96 | 1.07 | 0.69 | 1.38 | 1.29 | 1.42 | 0.55 | 0.88 | 1.19 | 0.86 | 1.31 | 0.67 | 1.46 |
| 4.65 | 1.50 | 1.50 | 0.95 | 1.10 | 0.75 | 1.41 | 1.17 | 1.35 | 0.58 | 0.79 | 1.19 | 0.93 | 1.16 | 0.67 | 1.27 |
| 4.75 | 1.32 | 1.44 | 0.91 | 1.05 | 0.79 | 1.33 | 1.23 | 1.43 | 0.59 | 0.75 | 1.14 | 0.92 | 1.02 | 0.65 | 1.07 |
| 4.85 | 1.06 | 1.38 | 0.86 | 1.01 | 0.84 | 1.31 | 1.12 | 1.26 | 0.65 | 0.76 | 1.17 | 0.96 | 1.17 | 0.67 | 0.95 |
| 4.95 | 1.26 | 1.35 | 0.79 | 0.99 | 0.91 | 1.25 | 1.14 | 1.30 | 0.66 | 0.79 | 1.11 | 0.98 | 1.14 | 0.69 | 0.86 |
| 5.05 | 1.11 | 1.31 | 0.72 | 1.00 | 1.01 | 1.21 | 1.08 | 1.27 | 0.73 | 0.79 | 1.10 | 1.03 | 1.10 | 0.70 | 0.78 |
| 5.15 | 0.89 | 1.29 | 0.71 | 0.99 | 1.01 | 1.18 | 1.09 | 1.25 | 0.78 | 0.78 | 1.12 | 0.99 | 1.08 | 0.77 | 0.75 |
| 5.25 | 0.93 | 1.22 | 0.71 | 1.02 | 1.07 | 1.16 | 0.97 | 1.17 | 0.85 | 0.75 | 1.04 | 1.06 | 1.15 | 0.79 | 0.72 |
| 5.35 | 0.90 | 1.18 | 0.70 | 0.94 | 1.13 | 1.13 | 0.95 | 1.22 | 0.87 | 0.75 | 1.04 | 1.10 | 1.05 | 0.84 | 0.70 |
| 5.45 | 0.77 | 1.06 | 0.68 | 0.89 | 1.16 | 1.15 | 0.91 | 1.10 | 0.94 | 0.75 | 1.07 | 1.13 | 1.21 | 0.89 | 0.68 |
| 5.55 | 0.81 | 0.99 | 0.71 | 0.96 | 1.20 | 1.17 | 0.85 | 1.08 | 1.00 | 0.76 | 1.00 | 1.17 | 1.24 | 0.92 | 0.70 |
| 5.65 | 0.66 | 0.87 | 0.72 | 0.91 | 1.23 | 1.08 | 0.79 | 1.07 | 1.06 | 0.86 | 1.02 | 1.22 | 1.03 | 0.96 | 0.69 |
| 5.75 | 0.73 | 0.84 | 0.79 | 0.91 | 1.27 | 1.01 | 0.81 | 1.07 | 1.11 | 0.94 | 0.98 | 1.22 | 1.06 | 1.05 | 0.70 |
| 5.85 | 0.70 | 0.82 | 0.74 | 0.86 | 1.28 | 0.95 | 0.82 | 1.02 | 1.15 | 0.95 | 0.97 | 1.24 | 1.04 | 1.08 | 0.75 |
| 5.95 | 0.76 | 0.77 | 0.77 | 0.82 | 1.29 | 0.94 | 0.75 | 0.98 | 1.21 | 0.97 | 0.94 | 1.23 | 1.01 | 1.13 | 0.74 |

At 840 K:

| r (Å) | Li–Li | Li–Na | Li–Cu | Li–Ga | Li–Br | Na–Na | Na–Cu | Na–Ga | Na–Br | Cu–Cu | Cu–Ga | Cu–Br | Ga–Ga | Ga–Br | Br–Br |
| --- | --- | --- | --- | --- | --- | --- | --- | --- | --- | --- | --- | --- | --- | --- | --- |
| 2.05 | 0 | 0 | 0 | 0 | 0.06 | 0 | 0 | 0 | 0 | 0 | 0.03 | 0.11 | 0 | 0 | 0 |
| 2.15 | 0 | 0 | 0 | 0 | 0.56 | 0 | 0 | 0 | 0 | 0.04 | 0.20 | 1.37 | 0 | 0 | 0 |
| 2.25 | 0 | 0 | 0 | 0 | 2.09 | 0 | 0 | 0 | 0 | 0.21 | 0.82 | 4.70 | 0 | 0.08 | 0 |
| 2.35 | 0.02 | 0 | 0.06 | 0 | 3.94 | 0 | 0 | 0 | 0.04 | 0.63 | 1.09 | 6.15 | 0 | 0.35 | 0 |
| 2.45 | 0.04 | 0 | 0.15 | 0.01 | 4.82 | 0 | 0.01 | 0 | 0.32 | 0.96 | 1.19 | 4.98 | 0.04 | 0.93 | 0 |
| 2.55 | 0.08 | 0 | 0.25 | 0 | 4.50 | 0.01 | 0.03 | 0 | 1.13 | 1.30 | 1.23 | 3.15 | 0.05 | 1.55 | 0 |
| 2.65 | 0.18 | 0.02 | 0.48 | 0.07 | 3.61 | 0 | 0.07 | 0 | 2.43 | 1.57 | 0.90 | 1.96 | 0.12 | 1.97 | 0 |
| 2.75 | 0.27 | 0.04 | 0.54 | 0.06 | 2.71 | 0 | 0.17 | 0.01 | 3.43 | 1.49 | 0.87 | 1.27 | 0.30 | 2.34 | 0 |
| 2.85 | 0.56 | 0.10 | 0.79 | 0.07 | 1.93 | 0.01 | 0.29 | 0.04 | 3.68 | 1.50 | 0.87 | 0.87 | 0.38 | 2.24 | 0 |
| 2.95 | 0.70 | 0.20 | 0.85 | 0.17 | 1.42 | 0.03 | 0.49 | 0.09 | 3.37 | 1.45 | 0.92 | 0.70 | 0.50 | 2.07 | 0 |
| 3.05 | 0.83 | 0.31 | 1.00 | 0.20 | 1.01 | 0.06 | 0.66 | 0.13 | 2.88 | 1.31 | 0.96 | 0.55 | 0.67 | 1.90 | 0.01 |
| 3.15 | 1.17 | 0.49 | 1.17 | 0.43 | 0.80 | 0.10 | 0.75 | 0.24 | 2.30 | 1.12 | 0.92 | 0.51 | 0.75 | 1.73 | 0.06 |
| 3.25 | 1.42 | 0.63 | 1.18 | 0.53 | 0.66 | 0.22 | 0.93 | 0.30 | 1.81 | 1.05 | 1.12 | 0.48 | 0.80 | 1.62 | 0.16 |
| 3.35 | 1.46 | 0.93 | 1.21 | 0.66 | 0.56 | 0.33 | 1.20 | 0.38 | 1.45 | 1.09 | 0.93 | 0.45 | 0.90 | 1.44 | 0.36 |
| 3.45 | 1.62 | 1.05 | 1.35 | 0.78 | 0.50 | 0.46 | 1.22 | 0.46 | 1.20 | 1.18 | 1.07 | 0.46 | 0.86 | 1.35 | 0.68 |
| 3.55 | 1.62 | 1.23 | 1.42 | 0.86 | 0.48 | 0.57 | 1.32 | 0.65 | 0.96 | 1.12 | 1.07 | 0.49 | 0.83 | 1.24 | 1.03 |
| 3.65 | 1.80 | 1.53 | 1.29 | 0.91 | 0.43 | 0.78 | 1.40 | 0.79 | 0.83 | 1.17 | 1.14 | 0.50 | 0.93 | 1.18 | 1.40 |
| 3.75 | 1.71 | 1.50 | 1.35 | 1.02 | 0.46 | 0.88 | 1.45 | 0.88 | 0.73 | 1.02 | 1.19 | 0.52 | 1.14 | 1.09 | 1.72 |
| 3.85 | 1.51 | 1.60 | 1.28 | 1.04 | 0.50 | 1.09 | 1.44 | 1.02 | 0.65 | 1.01 | 1.16 | 0.59 | 1.21 | 1.02 | 1.96 |
| 3.95 | 1.68 | 1.73 | 1.38 | 1.15 | 0.45 | 1.17 | 1.38 | 1.16 | 0.60 | 1.10 | 1.25 | 0.63 | 1.12 | 0.92 | 2.07 |
| 4.05 | 1.68 | 1.67 | 1.23 | 1.21 | 0.51 | 1.30 | 1.43 | 1.24 | 0.59 | 1.02 | 1.23 | 0.67 | 1.16 | 0.90 | 2.11 |
| 4.15 | 1.59 | 1.58 | 1.22 | 1.16 | 0.54 | 1.36 | 1.32 | 1.28 | 0.56 | 0.81 | 1.13 | 0.71 | 1.33 | 0.80 | 2.09 |
| 4.25 | 1.54 | 1.61 | 1.19 | 1.21 | 0.56 | 1.36 | 1.35 | 1.40 | 0.55 | 0.99 | 1.15 | 0.74 | 1.38 | 0.76 | 1.96 |
| 4.35 | 1.57 | 1.56 | 1.13 | 1.13 | 0.61 | 1.40 | 1.32 | 1.33 | 0.55 | 0.86 | 1.11 | 0.80 | 1.37 | 0.73 | 1.86 |
| 4.45 | 1.32 | 1.49 | 1.10 | 1.13 | 0.64 | 1.41 | 1.27 | 1.35 | 0.54 | 0.81 | 1.11 | 0.85 | 1.23 | 0.73 | 1.70 |
| 4.55 | 1.47 | 1.53 | 1.01 | 1.05 | 0.67 | 1.37 | 1.26 | 1.32 | 0.58 | 0.72 | 1.14 | 0.88 | 1.23 | 0.70 | 1.53 |
| 4.65 | 1.30 | 1.46 | 0.97 | 1.06 | 0.72 | 1.29 | 1.18 | 1.36 | 0.61 | 0.80 | 1.15 | 0.90 | 1.31 | 0.68 | 1.30 |
| 4.75 | 1.23 | 1.49 | 0.94 | 1.07 | 0.78 | 1.47 | 1.17 | 1.30 | 0.60 | 0.84 | 1.07 | 0.95 | 1.25 | 0.70 | 1.14 |
| 4.85 | 1.21 | 1.38 | 0.94 | 1.04 | 0.85 | 1.40 | 1.20 | 1.30 | 0.66 | 0.81 | 1.07 | 0.95 | 1.27 | 0.71 | 1.03 |
| 4.95 | 1.13 | 1.37 | 0.87 | 1.03 | 0.90 | 1.32 | 1.12 | 1.25 | 0.71 | 0.79 | 1.08 | 0.97 | 1.14 | 0.73 | 0.91 |
| 5.05 | 1.03 | 1.27 | 0.88 | 0.99 | 0.94 | 1.23 | 1.08 | 1.29 | 0.72 | 0.81 | 1.03 | 1.04 | 1.18 | 0.72 | 0.84 |
| 5.15 | 1.01 | 1.27 | 0.78 | 0.93 | 1.03 | 1.28 | 1.06 | 1.21 | 0.77 | 0.80 | 1.04 | 1.04 | 1.19 | 0.78 | 0.80 |
| 5.25 | 1.00 | 1.22 | 0.82 | 0.97 | 1.07 | 1.23 | 1.02 | 1.17 | 0.85 | 0.73 | 1.05 | 1.08 | 1.26 | 0.80 | 0.78 |
| 5.35 | 0.83 | 1.12 | 0.78 | 0.95 | 1.11 | 1.23 | 0.97 | 1.20 | 0.88 | 0.78 | 1.02 | 1.12 | 1.22 | 0.84 | 0.73 |
| 5.45 | 0.76 | 1.05 | 0.80 | 1.00 | 1.13 | 1.18 | 0.94 | 1.12 | 0.93 | 0.81 | 1.00 | 1.17 | 1.11 | 0.89 | 0.72 |
| 5.55 | 0.85 | 0.97 | 0.79 | 0.87 | 1.19 | 1.04 | 0.88 | 1.10 | 0.99 | 0.82 | 1.02 | 1.19 | 1.05 | 0.93 | 0.74 |
| 5.65 | 0.76 | 0.89 | 0.80 | 0.91 | 1.20 | 1.13 | 0.83 | 1.09 | 1.04 | 0.87 | 0.95 | 1.20 | 1.17 | 0.96 | 0.74 |
| 5.75 | 0.76 | 0.84 | 0.84 | 0.84 | 1.26 | 0.97 | 0.85 | 1.07 | 1.09 | 0.84 | 0.93 | 1.19 | 1.15 | 0.99 | 0.74 |
| 5.85 | 0.84 | 0.77 | 0.89 | 0.85 | 1.28 | 1.02 | 0.76 | 1.03 | 1.15 | 0.95 | 0.94 | 1.19 | 1.07 | 1.04 | 0.75 |
| 5.95 | 0.83 | 0.76 | 0.81 | 0.81 | 1.31 | 0.97 | 0.80 | 1.03 | 1.15 | 0.90 | 0.93 | 1.22 | 1.04 | 1.10 | 0.76 |

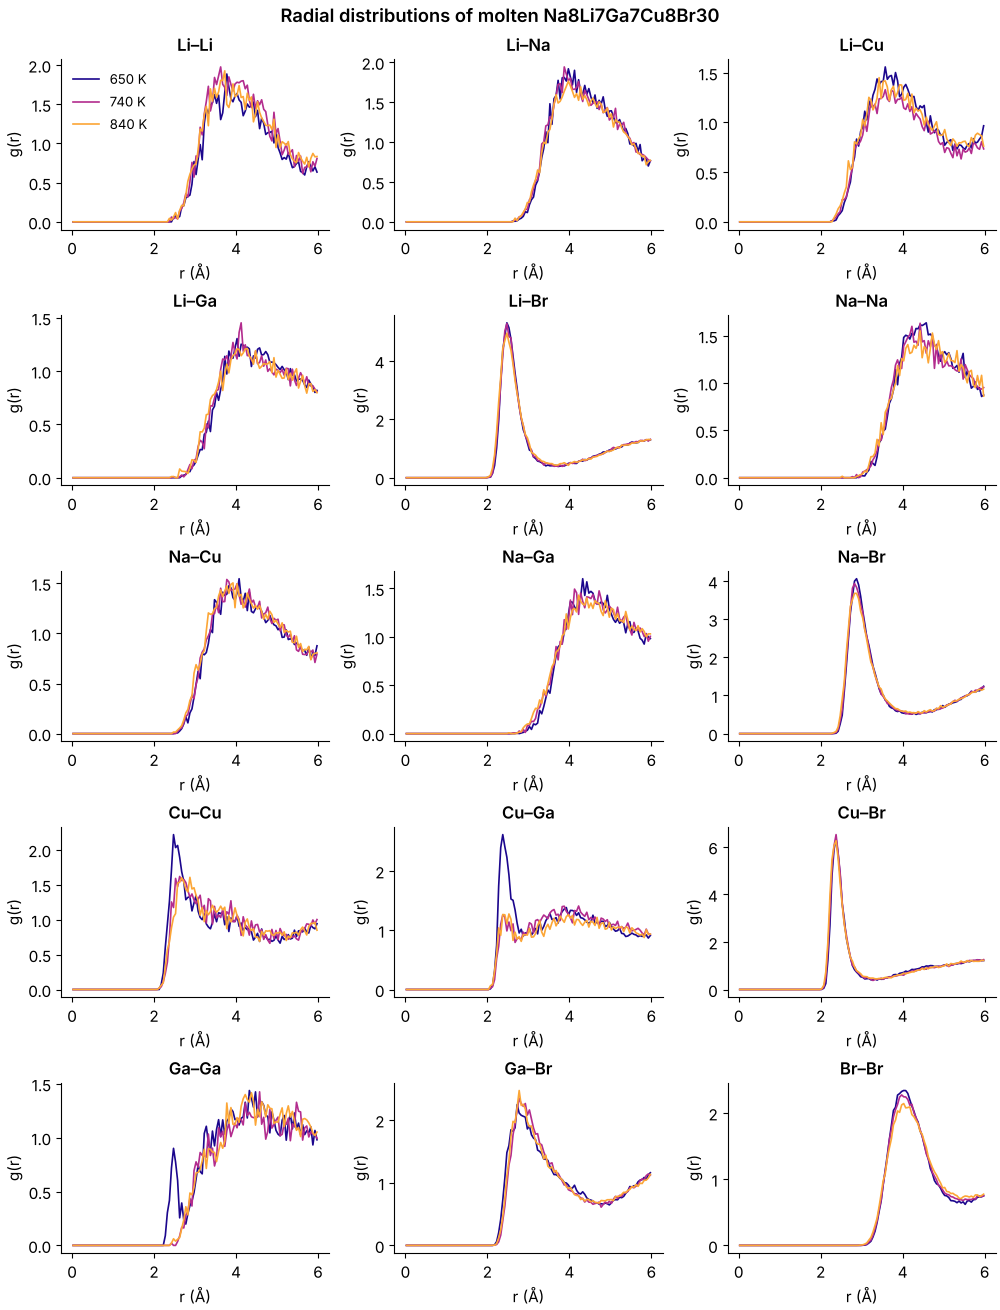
The radial distribution of each pair of elements in molten Na8Li7Ga7Cu8Br30, at 650, 740 and 840 K.

The number of neighbours is the integral of 4πr²ρ g(r) out to the minimum after the first peak, on the finer steps. A peak under 0.8 doesn't count, and a pair is left out unless g(r), smoothed, then falls to under 1 and under 0.6 of the peak within the range gathered.

| T (K) | Pair | Peak (Å) | Height | Minimum (Å) | Of the second round the first | Of the first round the second |
| --- | --- | --- | --- | --- | --- | --- |
| 650 | Li–Li | 3.78 | 1.9 | 5.65 | 2.91 | 2.91 |
| 740 | Li–Li | 3.62 | 2.0 | 5.75 | 3.29 | 3.29 |
| 840 | Li–Li | 3.73 | 1.9 | 5.70 | 3.01 | 3.01 |
| 650 | Li–Cu | 3.58 | 1.6 | 5.50 | 2.85 | 2.49 |
| 740 | Li–Cu | 3.73 | 1.3 | 5.45 | 2.46 | 2.15 |
| 840 | Li–Cu | 3.43 | 1.5 | 5.60 | 2.76 | 2.41 |
| 650 | Li–Br | 2.48 | 5.3 | 3.80 | 4.49 | 1.05 |
| 740 | Li–Br | 2.48 | 5.3 | 3.75 | 4.38 | 1.02 |
| 840 | Li–Br | 2.48 | 4.9 | 3.70 | 4.21 | 0.98 |
| 650 | Na–Cu | 3.83 | 1.5 | 5.85 | 3.46 | 3.46 |
| 650 | Na–Br | 2.88 | 4.1 | 4.35 | 6.17 | 1.65 |
| 740 | Na–Br | 2.83 | 3.9 | 4.20 | 5.72 | 1.53 |
| 840 | Na–Br | 2.88 | 3.7 | 4.35 | 5.80 | 1.55 |
| 650 | Cu–Cu | 2.48 | 2.2 | 4.50 | 1.56 | 1.56 |
| 740 | Cu–Cu | 2.62 | 1.6 | 4.70 | 1.75 | 1.75 |
| 840 | Cu–Cu | 2.68 | 1.6 | 4.60 | 1.55 | 1.55 |
| 650 | Cu–Ga | 2.38 | 2.6 | 2.90 | 0.35 | 0.40 |
| 650 | Cu–Br | 2.38 | 6.3 | 3.30 | 3.26 | 0.87 |
| 740 | Cu–Br | 2.38 | 6.5 | 3.30 | 3.34 | 0.89 |
| 840 | Cu–Br | 2.38 | 6.3 | 3.40 | 3.35 | 0.89 |
| 650 | Ga–Br | 2.73 | 2.2 | 4.95 | 8.11 | 1.89 |
| 740 | Ga–Br | 2.78 | 2.3 | 4.80 | 7.37 | 1.72 |
| 840 | Ga–Br | 2.78 | 2.5 | 4.70 | 6.75 | 1.58 |
| 650 | Br–Br | 4.03 | 2.3 | 5.55 | 11.46 | 11.46 |
| 740 | Br–Br | 3.98 | 2.3 | 5.50 | 11.05 | 11.05 |
| 840 | Br–Br | 4.03 | 2.1 | 5.45 | 10.41 | 10.41 |

## Diffusion

The mean squared displacement of Li, in Å²:

| Time (ps) | 650 K | 740 K | 840 K |
| --- | --- | --- | --- |
| 0.1 | 0.57 | 0.66 | 0.83 |
| 0.2 | 0.94 | 1.08 | 1.37 |
| 0.3 | 1.26 | 1.48 | 1.89 |
| 0.4 | 1.54 | 1.83 | 2.37 |
| 0.7 | 2.30 | 2.81 | 3.74 |
| 1.2 | 3.42 | 4.29 | 5.89 |
| 1.9 | 4.91 | 6.22 | 8.90 |
| 3.1 | 7.38 | 9.58 | 14.08 |
| 5.0 | 11.01 | 15.22 | 21.96 |
| 7.5 | 15.81 | 22.63 | 31.63 |
| 10.0 | 20.33 | 29.88 | 41.87 |
| 12.5 | 25.04 | 36.62 | 52.74 |
| 15.0 | 30.02 | 43.46 | 64.35 |
| 17.5 | 35.15 | 48.92 | 75.39 |
| 20.0 | 40.35 | 53.85 | 86.02 |

The mean squared displacement of Na, in Å²:

| Time (ps) | 650 K | 740 K | 840 K |
| --- | --- | --- | --- |
| 0.1 | 0.45 | 0.49 | 0.58 |
| 0.2 | 0.84 | 0.96 | 1.16 |
| 0.3 | 1.16 | 1.35 | 1.67 |
| 0.4 | 1.43 | 1.69 | 2.13 |
| 0.7 | 2.10 | 2.59 | 3.38 |
| 1.2 | 3.03 | 3.96 | 5.32 |
| 1.9 | 4.23 | 5.73 | 8.02 |
| 3.1 | 6.25 | 8.69 | 12.56 |
| 5.0 | 9.59 | 13.47 | 19.56 |
| 7.5 | 13.77 | 19.84 | 28.43 |
| 10.0 | 18.14 | 26.23 | 37.89 |
| 12.5 | 22.45 | 32.67 | 47.25 |
| 15.0 | 27.04 | 38.37 | 56.20 |
| 17.5 | 31.63 | 43.96 | 65.29 |
| 20.0 | 36.31 | 49.48 | 73.15 |

The mean squared displacement of Cu, in Å²:

| Time (ps) | 650 K | 740 K | 840 K |
| --- | --- | --- | --- |
| 0.1 | 0.18 | 0.21 | 0.24 |
| 0.2 | 0.53 | 0.62 | 0.72 |
| 0.3 | 0.90 | 1.07 | 1.25 |
| 0.4 | 1.22 | 1.47 | 1.72 |
| 0.7 | 1.93 | 2.45 | 2.93 |
| 1.2 | 2.88 | 3.85 | 4.74 |
| 1.9 | 4.08 | 5.70 | 7.19 |
| 3.1 | 6.15 | 9.03 | 11.40 |
| 5.0 | 9.31 | 14.18 | 18.07 |
| 7.5 | 13.12 | 21.28 | 26.67 |
| 10.0 | 17.31 | 28.16 | 35.62 |
| 12.5 | 21.34 | 35.24 | 45.06 |
| 15.0 | 25.10 | 41.66 | 54.39 |
| 17.5 | 29.44 | 47.27 | 63.48 |
| 20.0 | 33.35 | 54.58 | 72.83 |

The mean squared displacement of Ga, in Å²:

| Time (ps) | 650 K | 740 K | 840 K |
| --- | --- | --- | --- |
| 0.1 | 0.18 | 0.21 | 0.25 |
| 0.2 | 0.51 | 0.62 | 0.72 |
| 0.3 | 0.83 | 1.03 | 1.21 |
| 0.4 | 1.10 | 1.39 | 1.66 |
| 0.7 | 1.70 | 2.27 | 2.84 |
| 1.2 | 2.46 | 3.51 | 4.60 |
| 1.9 | 3.38 | 5.08 | 6.99 |
| 3.1 | 4.95 | 7.73 | 11.27 |
| 5.0 | 7.33 | 11.68 | 17.88 |
| 7.5 | 10.39 | 16.50 | 26.47 |
| 10.0 | 13.54 | 21.25 | 35.18 |
| 12.5 | 16.51 | 25.77 | 44.28 |
| 15.0 | 19.67 | 30.37 | 53.43 |
| 17.5 | 22.69 | 34.86 | 62.39 |
| 20.0 | 25.52 | 38.44 | 71.55 |

The mean squared displacement of Br, in Å²:

| Time (ps) | 650 K | 740 K | 840 K |
| --- | --- | --- | --- |
| 0.1 | 0.16 | 0.18 | 0.21 |
| 0.2 | 0.42 | 0.48 | 0.58 |
| 0.3 | 0.64 | 0.75 | 0.92 |
| 0.4 | 0.81 | 0.97 | 1.21 |
| 0.7 | 1.18 | 1.50 | 1.98 |
| 1.2 | 1.67 | 2.25 | 3.13 |
| 1.9 | 2.23 | 3.20 | 4.66 |
| 3.1 | 3.17 | 4.80 | 7.21 |
| 5.0 | 4.64 | 7.28 | 11.30 |
| 7.5 | 6.60 | 10.56 | 16.76 |
| 10.0 | 8.62 | 13.84 | 22.20 |
| 12.5 | 10.51 | 17.18 | 27.60 |
| 15.0 | 12.31 | 20.44 | 33.31 |
| 17.5 | 14.14 | 23.64 | 38.95 |
| 20.0 | 16.01 | 26.49 | 44.83 |

D is a sixth of the slope between a tenth and four tenths of the run, with an error from resampling the atoms. The table has it in 10⁻⁵ cm²/s, which is a tenth of an Å²/ps.

| Element | 650 K | 740 K | 840 K |
| --- | --- | --- | --- |
| Li | 3.25 ± 0.30 | 4.34 ± 0.33 | 7.19 ± 0.63 |
| Na | 2.97 ± 0.25 | 4.01 ± 0.28 | 6.02 ± 0.45 |
| Cu | 2.68 ± 0.26 | 4.44 ± 0.37 | 6.11 ± 0.66 |
| Ga | 2.03 ± 0.21 | 3.00 ± 0.25 | 5.98 ± 0.46 |
| Br | 1.26 ± 0.06 | 2.15 ± 0.09 | 3.72 ± 0.15 |

## Ionic conductivity

If the ions moved independently with their nominal charges, σ would be Σ N q² D / (V kT), which is 16.02 S/cm when q is in e, D in Å²/ps, V in Å³ and kT in eV. At 650 K that is 16.02 × (56 × 1² × 0.3247 + 64 × 1² × 0.2971 + 64 × 1² × 0.2680 + 56 × 1² × 0.2030 + 240 × 1² × 0.1259)/(14461 × 0.0560) = 1.90 S/cm. Ions that are bound in a complex move together and carry less. So the second value uses the growth of the squared total dipole, Σ q r, between 1 and 3 ps, in the place of 6 t Σ N q² D. Its error is from five blocks.

| T (K) | Independent (S/cm) | Dipole's growth over 6 t V (e²/Å ps) | Together (S/cm) |
| --- | --- | --- | --- |
| 650 | 1.90 ± 0.07 | 6.88e-3 ± 1.15e-3 | 1.97 ± 0.33 |
| 740 | 2.49 ± 0.07 | 9.17e-3 ± 2.13e-3 | 2.30 ± 0.54 |
| 840 | 3.44 ± 0.11 | 1.28e-2 ± 2.78e-3 | 2.84 ± 0.61 |

## Viscosity

The viscosity is V/kT times the integral of a shear stress's correlation with itself. Five independent shear stresses were followed, each in two halves of the run, and the error is the standard error of those ten. The table has the integral in mPa s against its upper limit.

| Limit (ps) | 650 K | 740 K | 840 K |
| --- | --- | --- | --- |
| 0.2 | 0.92 ± 0.04 | 0.86 ± 0.03 | 0.70 ± 0.04 |
| 0.4 | 1.25 ± 0.07 | 1.18 ± 0.05 | 0.85 ± 0.05 |
| 0.6 | 1.53 ± 0.09 | 1.39 ± 0.08 | 0.90 ± 0.06 |
| 0.8 | 1.78 ± 0.12 | 1.49 ± 0.10 | 0.95 ± 0.07 |
| 1.0 | 2.01 ± 0.16 | 1.60 ± 0.11 | 0.96 ± 0.08 |
| 1.2 | 2.16 ± 0.20 | 1.66 ± 0.12 | 0.96 ± 0.10 |
| 1.4 | 2.31 ± 0.22 | 1.70 ± 0.14 | 1.01 ± 0.12 |
| 1.6 | 2.44 ± 0.22 | 1.75 ± 0.17 | 1.05 ± 0.14 |
| 1.8 | 2.60 ± 0.24 | 1.76 ± 0.18 | 1.09 ± 0.16 |
| 2.0 | 2.69 ± 0.26 | 1.79 ± 0.20 | 1.11 ± 0.17 |
| 2.2 | 2.79 ± 0.26 | 1.83 ± 0.22 | 1.10 ± 0.19 |
| 2.4 | 2.86 ± 0.28 | 1.82 ± 0.24 | 1.14 ± 0.21 |
| 2.6 | 2.83 ± 0.29 | 1.89 ± 0.27 | 1.17 ± 0.22 |
| 2.8 | 2.80 ± 0.33 | 1.93 ± 0.30 | 1.17 ± 0.23 |
| 3.0 | 2.84 ± 0.38 | 1.96 ± 0.34 | 1.15 ± 0.23 |
| 3.2 | 2.84 ± 0.42 | 1.99 ± 0.37 | 1.13 ± 0.23 |
| 3.4 | 2.83 ± 0.47 | 2.06 ± 0.40 | 1.10 ± 0.21 |
| 3.6 | 2.83 ± 0.52 | 2.17 ± 0.41 | 1.08 ± 0.21 |
| 3.8 | 2.78 ± 0.57 | 2.21 ± 0.41 | 1.13 ± 0.23 |
| 4.0 | 2.77 ± 0.63 | 2.18 ± 0.40 | 1.12 ± 0.23 |

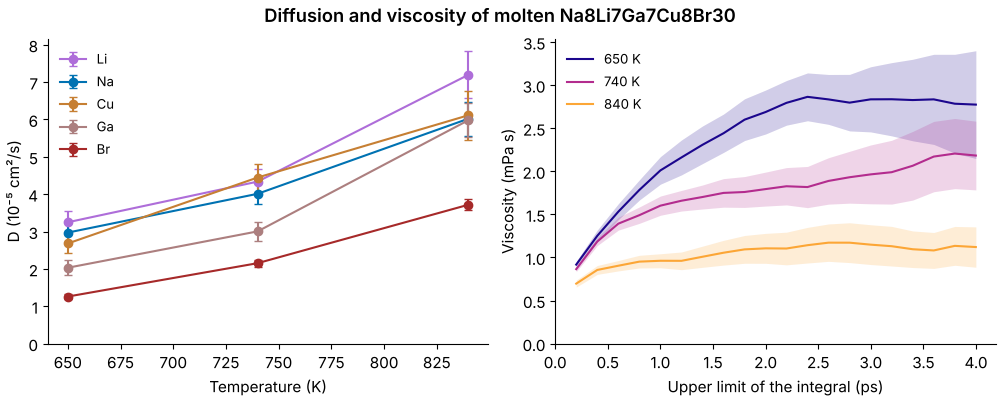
Each element's diffusion coefficient in molten Na8Li7Ga7Cu8Br30 against temperature (left), and the Green–Kubo integral of its shear stress with its standard error (right). Its noise grows with the limit, so a viscosity is read from the first stretch that rises by under 15%, if there is one, and leaves out any later drift.

Noise grows with the limit, so the value taken is the mean over the first stretch, from 0.6, 1, 1.4 or 2 ps to twice that, in which the integral rises by under 15%. Half that stretch's change is added to its error in quadrature. Failing such a stretch the last is used, and gives only a lower limit if the rise is larger than the error. At 650 K it is 2.81 ± 0.40 mPa s, from 2 to 4 ps. At 740 K it is 1.71 ± 0.18 mPa s, from 1 to 2 ps. At 840 K it is 0.94 ± 0.08 mPa s, from 0.6 to 1.2 ps.
